# Local structure and the atoms' vibrations: Mg5Sn4O2F14, polymorph F1

The nominal charges in Mg5Sn4O2F14 are Mg +2, Sn +2, O -2 and F -1.

The phonons here are calculated in the learned interatomic potential that was used for the structure search.

Total scattering and X-ray absorption fine structure see distances between atoms, blurred by vibration. Neighbours tend to move together, so the blur is less than their separate motions would give. For two atoms joined by the unit vector d, the mean square relative displacement is σ² = d·U₁·d + d·U₂·d − 2⟨(d·u₁)(d·u₂)⟩, where U is an atom's own mean square displacement and the last term is summed over all the phonons with their phases.

Polymorph F1 is an ensemble of orderings. This covers ordering F1-1 (P1, 50 atoms) and ordering F1-4 (P1, 50 atoms), which stand for 87% and 13% of its weight at 300 K, each for itself and for any uncalculated orderings that are assigned to it.

## Ordering F1-1

The phonons are the learned potential's, from a supercell of 3100 atoms and a mesh of 12×6×4 wave vectors. Distances are those of its static structure, with no thermal expansion.

### Near contacts

Each row is a set of contacts that symmetry makes equal, in the first shell of its two elements. Two elements are listed if their shortest distance is within 1.25 times the larger of their nearest-neighbour distances. A shell ends at the widest gap in their distances that begins within 1.35 times the shortest. σ² is in Å². The last column is the share of the two atoms' separate motion at 300 K that their moving together removes.

| Pair | Length (Å) | In the primitive cell | σ² at 20 K | σ² at 100 K | σ² at 200 K | σ² at 300 K | σ² at 450 K | σ² at 600 K | Correlation |
| --- | --- | --- | --- | --- | --- | --- | --- | --- | --- |
| Sn–O | 2.068 | 1 | 0.0024 | 0.0025 | 0.0028 | 0.0033 | 0.0042 | 0.0053 | 80% |
| Sn–O | 2.079 | 1 | 0.0025 | 0.0026 | 0.0029 | 0.0035 | 0.0045 | 0.0057 | 80% |
| Sn–O | 2.079 | 1 | 0.0025 | 0.0026 | 0.0030 | 0.0035 | 0.0046 | 0.0058 | 81% |
| Sn–O | 2.082 | 1 | 0.0025 | 0.0026 | 0.0029 | 0.0035 | 0.0046 | 0.0057 | 80% |
| Sn–O | 2.091 | 1 | 0.0025 | 0.0026 | 0.0030 | 0.0036 | 0.0048 | 0.0060 | 78% |
| Sn–O | 2.092 | 1 | 0.0025 | 0.0026 | 0.0031 | 0.0037 | 0.0049 | 0.0062 | 77% |
| Sn–O | 2.104 | 1 | 0.0026 | 0.0028 | 0.0032 | 0.0039 | 0.0052 | 0.0065 | 79% |
| Sn–O | 2.115 | 1 | 0.0028 | 0.0029 | 0.0034 | 0.0041 | 0.0055 | 0.0070 | 77% |
| Sn–O | 2.125 | 1 | 0.0028 | 0.0029 | 0.0034 | 0.0042 | 0.0056 | 0.0071 | 77% |
| Sn–O | 2.130 | 1 | 0.0028 | 0.0029 | 0.0035 | 0.0044 | 0.0058 | 0.0074 | 76% |
| Sn–O | 2.133 | 1 | 0.0029 | 0.0031 | 0.0037 | 0.0046 | 0.0063 | 0.0080 | 77% |
| Sn–O | 2.151 | 1 | 0.0030 | 0.0033 | 0.0042 | 0.0053 | 0.0072 | 0.0093 | 68% |
| Mg–F | 1.909 | 1 | 0.0034 | 0.0034 | 0.0037 | 0.0044 | 0.0056 | 0.0070 | 73% |
| Mg–F | 1.917 | 1 | 0.0034 | 0.0034 | 0.0038 | 0.0044 | 0.0057 | 0.0071 | 72% |
| Mg–F | 1.930 | 1 | 0.0035 | 0.0036 | 0.0039 | 0.0047 | 0.0061 | 0.0076 | 70% |
| Mg–F | 1.930 | 1 | 0.0035 | 0.0035 | 0.0039 | 0.0046 | 0.0060 | 0.0076 | 73% |
| Mg–F | 1.932 | 1 | 0.0035 | 0.0036 | 0.0040 | 0.0047 | 0.0062 | 0.0077 | 72% |
| Mg–F | 1.934 | 1 | 0.0035 | 0.0036 | 0.0040 | 0.0047 | 0.0061 | 0.0077 | 70% |
| Mg–F | 1.938 | 1 | 0.0034 | 0.0034 | 0.0038 | 0.0045 | 0.0058 | 0.0073 | 66% |
| Mg–F | 1.946 | 1 | 0.0034 | 0.0035 | 0.0039 | 0.0047 | 0.0061 | 0.0077 | 64% |
| Mg–F | 1.948 | 1 | 0.0035 | 0.0035 | 0.0040 | 0.0047 | 0.0062 | 0.0078 | 65% |
| Mg–F | 1.951 | 1 | 0.0035 | 0.0036 | 0.0040 | 0.0048 | 0.0063 | 0.0079 | 65% |
| Mg–F | 1.954 | 1 | 0.0038 | 0.0039 | 0.0044 | 0.0053 | 0.0070 | 0.0089 | 67% |
| Mg–F | 1.957 | 1 | 0.0037 | 0.0038 | 0.0043 | 0.0051 | 0.0067 | 0.0085 | 68% |
| Mg–F | 1.961 | 1 | 0.0036 | 0.0037 | 0.0042 | 0.0050 | 0.0065 | 0.0082 | 66% |
| Mg–F | 1.964 | 1 | 0.0038 | 0.0039 | 0.0045 | 0.0054 | 0.0072 | 0.0091 | 67% |
| Mg–F | 1.966 | 1 | 0.0037 | 0.0039 | 0.0044 | 0.0053 | 0.0070 | 0.0089 | 66% |
| Mg–F | 1.972 | 1 | 0.0038 | 0.0039 | 0.0044 | 0.0053 | 0.0070 | 0.0088 | 62% |
| Mg–F | 1.975 | 1 | 0.0039 | 0.0040 | 0.0045 | 0.0055 | 0.0073 | 0.0092 | 66% |
| Mg–F | 1.976 | 1 | 0.0039 | 0.0040 | 0.0045 | 0.0055 | 0.0073 | 0.0093 | 67% |
| Mg–F | 1.977 | 1 | 0.0038 | 0.0039 | 0.0044 | 0.0054 | 0.0071 | 0.0090 | 62% |
| Mg–F | 1.978 | 1 | 0.0039 | 0.0039 | 0.0045 | 0.0054 | 0.0072 | 0.0091 | 63% |
| Mg–F | 1.983 | 1 | 0.0040 | 0.0041 | 0.0048 | 0.0059 | 0.0078 | 0.0100 | 62% |
| Mg–F | 1.985 | 1 | 0.0040 | 0.0041 | 0.0047 | 0.0057 | 0.0076 | 0.0097 | 62% |
| Mg–F | 1.985 | 1 | 0.0040 | 0.0042 | 0.0048 | 0.0060 | 0.0080 | 0.0102 | 63% |
| Mg–F | 1.988 | 1 | 0.0040 | 0.0041 | 0.0048 | 0.0058 | 0.0078 | 0.0099 | 64% |
| Mg–F | 1.989 | 1 | 0.0038 | 0.0039 | 0.0046 | 0.0056 | 0.0074 | 0.0095 | 62% |
| Mg–F | 1.995 | 1 | 0.0041 | 0.0042 | 0.0049 | 0.0060 | 0.0081 | 0.0103 | 59% |
| Mg–F | 1.996 | 1 | 0.0041 | 0.0042 | 0.0049 | 0.0060 | 0.0081 | 0.0103 | 60% |
| Mg–F | 1.997 | 1 | 0.0039 | 0.0041 | 0.0047 | 0.0058 | 0.0077 | 0.0098 | 60% |
| Mg–F | 1.998 | 1 | 0.0042 | 0.0043 | 0.0049 | 0.0061 | 0.0081 | 0.0104 | 63% |
| Mg–F | 1.998 | 1 | 0.0041 | 0.0042 | 0.0049 | 0.0061 | 0.0082 | 0.0104 | 58% |
| Mg–F | 1.999 | 1 | 0.0041 | 0.0042 | 0.0050 | 0.0061 | 0.0083 | 0.0105 | 61% |
| Mg–F | 1.999 | 1 | 0.0040 | 0.0041 | 0.0048 | 0.0059 | 0.0078 | 0.0100 | 58% |
| Mg–F | 1.999 | 1 | 0.0041 | 0.0042 | 0.0049 | 0.0061 | 0.0082 | 0.0104 | 62% |
| Mg–F | 1.999 | 1 | 0.0042 | 0.0043 | 0.0050 | 0.0061 | 0.0083 | 0.0105 | 61% |
| Mg–F | 2.002 | 1 | 0.0042 | 0.0043 | 0.0050 | 0.0061 | 0.0082 | 0.0105 | 58% |
| Mg–F | 2.005 | 1 | 0.0039 | 0.0040 | 0.0047 | 0.0058 | 0.0078 | 0.0099 | 61% |
| Mg–F | 2.006 | 1 | 0.0042 | 0.0043 | 0.0051 | 0.0063 | 0.0085 | 0.0109 | 60% |
| Mg–F | 2.007 | 1 | 0.0043 | 0.0044 | 0.0052 | 0.0064 | 0.0087 | 0.0111 | 58% |
| Mg–F | 2.008 | 1 | 0.0043 | 0.0044 | 0.0052 | 0.0065 | 0.0087 | 0.0112 | 60% |
| Mg–F | 2.009 | 1 | 0.0039 | 0.0041 | 0.0048 | 0.0059 | 0.0079 | 0.0101 | 59% |
| Mg–F | 2.010 | 1 | 0.0039 | 0.0041 | 0.0048 | 0.0059 | 0.0079 | 0.0101 | 59% |
| Mg–F | 2.010 | 1 | 0.0043 | 0.0044 | 0.0052 | 0.0064 | 0.0087 | 0.0111 | 57% |
| Mg–F | 2.017 | 1 | 0.0044 | 0.0045 | 0.0054 | 0.0068 | 0.0093 | 0.0119 | 58% |
| Mg–F | 2.017 | 1 | 0.0044 | 0.0046 | 0.0055 | 0.0069 | 0.0093 | 0.0120 | 58% |
| Mg–F | 2.020 | 1 | 0.0044 | 0.0045 | 0.0054 | 0.0068 | 0.0092 | 0.0117 | 54% |
| Mg–F | 2.024 | 1 | 0.0044 | 0.0046 | 0.0055 | 0.0069 | 0.0094 | 0.0121 | 57% |
| Mg–F | 2.027 | 1 | 0.0043 | 0.0045 | 0.0053 | 0.0067 | 0.0090 | 0.0115 | 58% |
| Mg–F | 2.028 | 1 | 0.0045 | 0.0047 | 0.0056 | 0.0071 | 0.0097 | 0.0125 | 56% |
| Mg–F | 2.029 | 1 | 0.0043 | 0.0045 | 0.0054 | 0.0068 | 0.0092 | 0.0117 | 57% |
| Mg–F | 2.040 | 1 | 0.0047 | 0.0049 | 0.0060 | 0.0077 | 0.0105 | 0.0135 | 55% |
| Mg–F | 2.040 | 1 | 0.0047 | 0.0049 | 0.0060 | 0.0076 | 0.0104 | 0.0135 | 54% |
| Mg–F | 2.041 | 1 | 0.0044 | 0.0046 | 0.0056 | 0.0071 | 0.0096 | 0.0124 | 52% |
| Mg–F | 2.042 | 1 | 0.0048 | 0.0050 | 0.0061 | 0.0078 | 0.0107 | 0.0138 | 54% |
| Mg–F | 2.048 | 1 | 0.0047 | 0.0049 | 0.0059 | 0.0075 | 0.0102 | 0.0132 | 55% |
| Mg–F | 2.054 | 1 | 0.0049 | 0.0052 | 0.0064 | 0.0082 | 0.0113 | 0.0146 | 51% |
| Mg–F | 2.055 | 1 | 0.0048 | 0.0050 | 0.0061 | 0.0077 | 0.0106 | 0.0137 | 53% |
| Mg–F | 2.058 | 1 | 0.0046 | 0.0048 | 0.0059 | 0.0076 | 0.0104 | 0.0134 | 54% |
| Mg–F | 2.085 | 1 | 0.0051 | 0.0054 | 0.0068 | 0.0088 | 0.0123 | 0.0159 | 48% |
| Mg–F | 2.090 | 1 | 0.0052 | 0.0055 | 0.0070 | 0.0091 | 0.0127 | 0.0165 | 46% |
| Sn–F | 2.000 | 1 | 0.0022 | 0.0022 | 0.0024 | 0.0029 | 0.0037 | 0.0046 | 89% |
| Sn–F | 2.059 | 1 | 0.0024 | 0.0024 | 0.0028 | 0.0033 | 0.0044 | 0.0055 | 86% |
| Sn–F | 2.067 | 1 | 0.0024 | 0.0025 | 0.0029 | 0.0035 | 0.0046 | 0.0058 | 86% |
| Sn–F | 2.068 | 1 | 0.0025 | 0.0026 | 0.0029 | 0.0036 | 0.0048 | 0.0060 | 83% |
| Sn–F | 2.076 | 1 | 0.0025 | 0.0026 | 0.0030 | 0.0037 | 0.0050 | 0.0063 | 83% |
| Sn–F | 2.102 | 1 | 0.0027 | 0.0029 | 0.0035 | 0.0044 | 0.0060 | 0.0077 | 80% |
| Sn–F | 2.121 | 1 | 0.0027 | 0.0029 | 0.0035 | 0.0044 | 0.0060 | 0.0077 | 77% |
| Sn–F | 2.141 | 1 | 0.0029 | 0.0031 | 0.0039 | 0.0050 | 0.0069 | 0.0088 | 74% |
| Sn–F | 2.150 | 1 | 0.0030 | 0.0033 | 0.0041 | 0.0053 | 0.0074 | 0.0095 | 79% |
| Sn–F | 2.161 | 1 | 0.0030 | 0.0033 | 0.0042 | 0.0055 | 0.0076 | 0.0098 | 72% |
| Sn–F | 2.178 | 1 | 0.0032 | 0.0035 | 0.0045 | 0.0059 | 0.0082 | 0.0106 | 72% |
| Sn–F | 2.199 | 1 | 0.0037 | 0.0046 | 0.0067 | 0.0092 | 0.0132 | 0.0173 | 59% |

Where a shell is narrow, a measurement sees its thermal σ² and the static variance of its lengths added together. By kind, and split at any gap of over 0.2 Å, these are:

| Pair | Contacts in the primitive cell | Mean length (Å) | Static variance (Å²) | Thermal σ² at 20 K (Å²) | At 300 K | Range of lengths (Å) | Range of σ² at 300 K |
| --- | --- | --- | --- | --- | --- | --- | --- |
| Sn–O | 12 | 2.104 | 0.0006 | 0.0026 | 0.0040 | 2.068 to 2.151 | 0.0033 to 0.0053 |
| Mg–F | 59 | 1.995 | 0.0016 | 0.0041 | 0.0061 | 1.909 to 2.090 | 0.0044 to 0.0091 |
| Sn–F | 12 | 2.110 | 0.0031 | 0.0028 | 0.0047 | 2.000 to 2.199 | 0.0029 to 0.0092 |

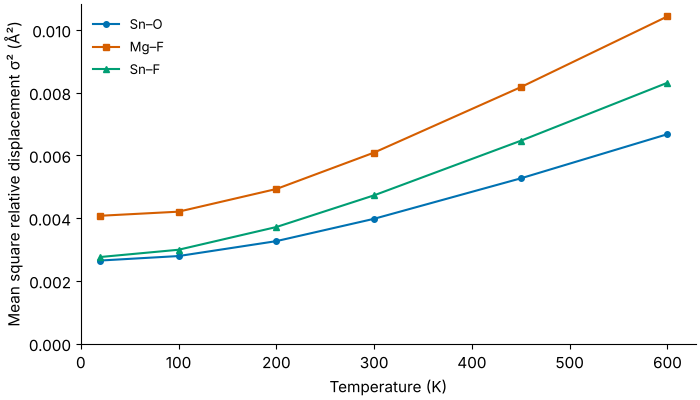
The mean σ² of each kind of near contact in ordering F1-1. A stiff bond has a small value that rises slowly.

### Pair distribution

Every pair within 13.5 Å adds a Gaussian of variance σ² at its distance. With ρᵢⱼ(r) the pairs of two elements per Å and per atom, each counted from both of its atoms, ρ the atoms per Å³ and w an element's weight, G(r) = Σ wᵢ·wⱼ·ρᵢⱼ(r)/(⟨w⟩²·r) − 4πr·ρ. Here ρ = 1/13.846. For X-rays w is taken as the atomic number, and for neutrons it is the natural element's scattering length in pymatgen's table. At 300 K, in 1/Å²:

| r (Å) | X-rays | neutrons |
| --- | --- | --- |
| 1.20 | −1.09 | −1.09 |
| 1.30 | −1.18 | −1.18 |
| 1.40 | −1.27 | −1.27 |
| 1.50 | −1.36 | −1.36 |
| 1.60 | −1.45 | −1.45 |
| 1.70 | −1.54 | −1.54 |
| 1.80 | −1.46 | −1.24 |
| 1.90 | −0.24 | 1.46 |
| 2.00 | 2.05 | 4.27 |
| 2.10 | 2.98 | 2.91 |
| 2.20 | −0.21 | −0.57 |
| 2.30 | −1.81 | −1.86 |
| 2.40 | −1.97 | −1.69 |
| 2.50 | −1.75 | −0.95 |
| 2.60 | −1.55 | −0.50 |
| 2.70 | −1.13 | 0.51 |
| 2.80 | −0.65 | 1.59 |
| 2.90 | −0.60 | 1.54 |
| 3.00 | −0.81 | 0.84 |
| 3.10 | −0.89 | 0.42 |
| 3.20 | −1.03 | −0.34 |
| 3.30 | −0.66 | −1.02 |
| 3.40 | 0.71 | −0.97 |
| 3.50 | 3.10 | −0.42 |
| 3.60 | 4.30 | −0.05 |
| 3.70 | 3.37 | 0.07 |
| 3.80 | 2.71 | 0.49 |
| 3.90 | 2.00 | 0.85 |
| 4.00 | 1.40 | 0.41 |
| 4.10 | 0.90 | −0.55 |
| 4.20 | 0.10 | −1.12 |
| 4.30 | −0.83 | −1.23 |
| 4.40 | −1.37 | −1.14 |
| 4.50 | −1.30 | −0.65 |
| 4.60 | −0.68 | 0.31 |
| 4.70 | 0.07 | 1.14 |
| 4.80 | 0.51 | 1.28 |
| 4.90 | 0.33 | 0.91 |
| 5.00 | −0.46 | 0.55 |
| 5.10 | −1.18 | 0.37 |
| 5.20 | −1.31 | 0.18 |
| 5.30 | −0.75 | 0.13 |
| 5.40 | −0.10 | 0.33 |
| 5.50 | −0.46 | 0.05 |
| 5.60 | −1.27 | −0.50 |
| 5.70 | −1.38 | −0.54 |
| 5.80 | −0.96 | −0.32 |
| 5.90 | −0.62 | −0.29 |
| 6.00 | −0.57 | −0.44 |
| 6.10 | −0.25 | −0.46 |
| 6.20 | 0.49 | −0.31 |
| 6.30 | 1.09 | −0.30 |
| 6.40 | 1.58 | −0.24 |
| 6.50 | 1.96 | 0.09 |
| 6.60 | 1.63 | 0.16 |
| 6.70 | 0.57 | −0.31 |
| 6.80 | −0.29 | −0.63 |
| 6.90 | −0.54 | −0.39 |
| 7.00 | −0.49 | 0.18 |
| 7.10 | −0.26 | 0.73 |
| 7.20 | 0.22 | 1.03 |
| 7.30 | 0.69 | 1.08 |
| 7.40 | 0.85 | 1.02 |
| 7.50 | 0.89 | 1.05 |
| 7.60 | 0.93 | 0.97 |
| 7.70 | 0.71 | 0.54 |
| 7.80 | 0.20 | −0.12 |
| 7.90 | −0.34 | −0.71 |
| 8.00 | −0.75 | −0.98 |

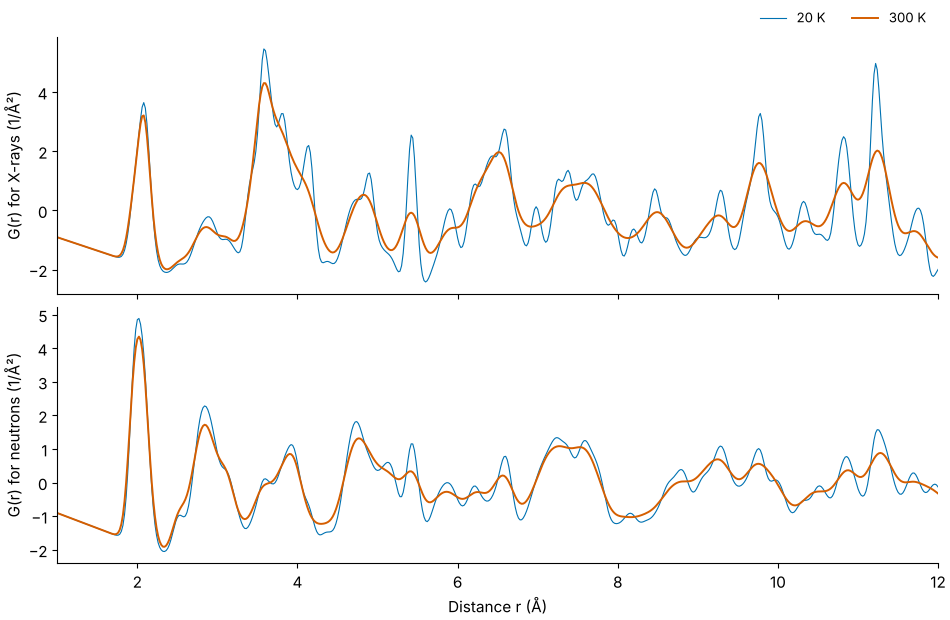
The reduced pair distribution function of ordering F1-1 at 20 and 300 K, weighted for X-rays and for neutrons. The peaks' widths come from harmonic vibration alone, with no instrument's blur.

### Kinetic energies and isotopes

An atom's kinetic energy K is half of its share of every mode's energy, and its mean force constant is its mass times its mean square angular frequency. K exceeds the classical 3kT/2 by an amount that, when hot, goes as the force constant over the mass, so among one element's sites the stiffest draws the heavy isotopes most. Modes too soft to count elsewhere are given their classical energy here. For a nominal isotope one unit heavier than the element's mean mass m, whether or not it has one, ln β = (K/kT − 3/2)/(m + 1), to first order in the mass. For the first site below at 300 K that is (51.593/25.852 − 1.5)/(16.00 + 1) = 29.16×10⁻³. Between two phases at equilibrium the difference of their 1000 ln β is the vibrational part of the fractionation, per thousand. In the heaviest elements the nucleus's size matters more.

| Element | Atoms | Nearest neighbour (Å) | K at 20 K (meV) | K at 300 K | K at 600 K | Force constant (N/m) | 1000 ln β at 300 K | At 600 K |
| --- | --- | --- | --- | --- | --- | --- | --- | --- |
| O | 1 | 2.079 | 37.239 | 51.593 | 84.412 | 178 | 29.16 | 7.80 |
| O | 1 | 2.079 | 36.728 | 51.236 | 84.210 | 173 | 28.35 | 7.57 |
| O | 1 | 2.115 | 35.359 | 50.310 | 83.680 | 159 | 26.24 | 6.97 |
| O | 1 | 2.068 | 40.200 | 53.390 | 85.429 | 205 | 33.25 | 8.96 |
| F | 1 | 1.977 | 28.004 | 46.103 | 81.372 | 117 | 14.17 | 3.69 |
| F | 1 | 1.961 | 28.721 | 46.500 | 81.590 | 123 | 14.94 | 3.90 |
| F | 1 | 1.948 | 29.565 | 47.125 | 81.940 | 134 | 16.14 | 4.24 |
| F | 1 | 1.951 | 29.567 | 47.116 | 81.935 | 134 | 16.13 | 4.24 |
| F | 1 | 1.946 | 30.121 | 47.488 | 82.142 | 141 | 16.85 | 4.44 |
| F | 1 | 1.938 | 29.903 | 47.330 | 82.056 | 138 | 16.54 | 4.35 |
| F | 1 | 1.988 | 28.541 | 46.393 | 81.529 | 121 | 14.73 | 3.84 |
| F | 1 | 1.975 | 28.789 | 46.551 | 81.616 | 124 | 15.03 | 3.93 |
| F | 1 | 1.930 | 24.093 | 44.776 | 80.691 | 96 | 11.60 | 3.03 |
| F | 1 | 1.934 | 24.656 | 45.129 | 80.885 | 102 | 12.28 | 3.22 |
| F | 1 | 1.964 | 23.815 | 44.628 | 80.606 | 93 | 11.32 | 2.95 |
| F | 1 | 1.932 | 23.600 | 44.633 | 80.615 | 94 | 11.33 | 2.96 |
| F | 1 | 1.983 | 24.832 | 45.187 | 80.912 | 103 | 12.40 | 3.25 |
| F | 1 | 2.020 | 28.707 | 46.240 | 81.432 | 118 | 14.43 | 3.75 |
| F | 1 | 1.930 | 29.120 | 46.958 | 81.855 | 132 | 15.82 | 4.16 |
| F | 1 | 1.998 | 27.986 | 46.130 | 81.387 | 117 | 14.22 | 3.70 |
| F | 1 | 1.998 | 29.430 | 46.623 | 81.639 | 125 | 15.17 | 3.95 |
| F | 1 | 1.996 | 29.318 | 46.590 | 81.622 | 124 | 15.11 | 3.93 |
| F | 1 | 1.978 | 27.456 | 45.843 | 81.234 | 112 | 13.66 | 3.56 |
| F | 1 | 1.972 | 27.849 | 46.046 | 81.344 | 116 | 14.06 | 3.66 |
| F | 1 | 2.000 | 21.544 | 44.489 | 80.568 | 92 | 11.05 | 2.91 |
| F | 1 | 1.917 | 24.302 | 44.753 | 80.673 | 95 | 11.56 | 3.01 |
| F | 1 | 2.010 | 28.565 | 46.176 | 81.399 | 117 | 14.31 | 3.72 |
| F | 1 | 1.985 | 24.589 | 45.023 | 80.821 | 100 | 12.08 | 3.16 |
| F | 1 | 1.909 | 22.425 | 44.318 | 80.459 | 89 | 10.71 | 2.81 |
| F | 1 | 1.954 | 25.130 | 45.137 | 80.876 | 102 | 12.30 | 3.21 |
| F | 1 | 1.966 | 24.626 | 45.252 | 80.955 | 104 | 12.52 | 3.29 |
| F | 1 | 1.957 | 24.867 | 45.449 | 81.068 | 108 | 12.90 | 3.40 |
| Mg | 1 | 1.978 | 31.600 | 47.986 | 82.391 | 190 | 14.08 | 3.70 |
| Mg | 1 | 1.972 | 31.781 | 48.076 | 82.438 | 191 | 14.21 | 3.73 |
| Mg | 1 | 1.975 | 31.686 | 48.021 | 82.409 | 190 | 14.13 | 3.71 |
| Mg | 1 | 1.961 | 31.638 | 48.008 | 82.403 | 190 | 14.11 | 3.70 |
| Mg | 1 | 1.946 | 30.800 | 47.735 | 82.272 | 185 | 13.69 | 3.60 |
| Mg | 1 | 1.938 | 30.840 | 47.765 | 82.289 | 186 | 13.74 | 3.62 |
| Mg | 1 | 1.930 | 32.204 | 48.105 | 82.442 | 191 | 14.26 | 3.73 |
| Mg | 1 | 1.934 | 32.258 | 48.137 | 82.460 | 192 | 14.31 | 3.75 |
| Mg | 1 | 1.909 | 31.927 | 48.348 | 82.604 | 198 | 14.63 | 3.86 |
| Mg | 1 | 1.932 | 31.856 | 47.944 | 82.355 | 188 | 14.01 | 3.67 |
| Sn | 1 | 2.000 | 12.534 | 40.971 | 78.697 | 218 | 0.71 | 0.18 |
| Sn | 1 | 2.102 | 11.641 | 40.511 | 78.447 | 169 | 0.56 | 0.14 |
| Sn | 1 | 2.067 | 12.430 | 40.873 | 78.641 | 207 | 0.68 | 0.18 |
| Sn | 1 | 2.059 | 12.560 | 40.923 | 78.668 | 212 | 0.69 | 0.18 |
| Sn | 1 | 2.082 | 12.978 | 40.806 | 78.600 | 199 | 0.66 | 0.17 |
| Sn | 1 | 2.125 | 12.111 | 40.518 | 78.448 | 169 | 0.56 | 0.14 |
| Sn | 1 | 2.091 | 12.443 | 40.647 | 78.517 | 183 | 0.60 | 0.16 |
| Sn | 1 | 2.092 | 12.831 | 40.772 | 78.583 | 195 | 0.64 | 0.17 |

## Ordering F1-4

The phonons are the learned potential's, from a supercell of 3100 atoms and a mesh of 12×6×4 wave vectors. Distances are those of its static structure, with no thermal expansion.

### Near contacts

Each row is a set of contacts that symmetry makes equal, in the first shell of its two elements. Two elements are listed if their shortest distance is within 1.25 times the larger of their nearest-neighbour distances. A shell ends at the widest gap in their distances that begins within 1.35 times the shortest. σ² is in Å². The last column is the share of the two atoms' separate motion at 300 K that their moving together removes.

| Pair | Length (Å) | In the primitive cell | σ² at 20 K | σ² at 100 K | σ² at 200 K | σ² at 300 K | σ² at 450 K | σ² at 600 K | Correlation |
| --- | --- | --- | --- | --- | --- | --- | --- | --- | --- |
| Mg–O | 2.036 | 1 | 0.0039 | 0.0040 | 0.0045 | 0.0054 | 0.0071 | 0.0090 | 60% |
| Mg–O | 2.043 | 1 | 0.0041 | 0.0041 | 0.0047 | 0.0056 | 0.0074 | 0.0093 | 61% |
| Mg–O | 2.048 | 1 | 0.0041 | 0.0042 | 0.0047 | 0.0057 | 0.0076 | 0.0096 | 59% |
| Sn–O | 2.020 | 1 | 0.0021 | 0.0021 | 0.0023 | 0.0026 | 0.0033 | 0.0040 | 82% |
| Sn–O | 2.051 | 1 | 0.0023 | 0.0024 | 0.0026 | 0.0031 | 0.0040 | 0.0049 | 82% |
| Sn–O | 2.072 | 1 | 0.0025 | 0.0026 | 0.0029 | 0.0035 | 0.0045 | 0.0057 | 85% |
| Sn–O | 2.078 | 1 | 0.0024 | 0.0025 | 0.0029 | 0.0034 | 0.0044 | 0.0056 | 81% |
| Sn–O | 2.082 | 1 | 0.0025 | 0.0026 | 0.0029 | 0.0035 | 0.0045 | 0.0057 | 83% |
| Sn–O | 2.090 | 1 | 0.0025 | 0.0026 | 0.0030 | 0.0035 | 0.0046 | 0.0058 | 81% |
| Sn–O | 2.095 | 1 | 0.0026 | 0.0027 | 0.0031 | 0.0037 | 0.0049 | 0.0062 | 81% |
| Sn–O | 2.108 | 1 | 0.0026 | 0.0028 | 0.0032 | 0.0039 | 0.0052 | 0.0066 | 80% |
| Sn–O | 2.130 | 1 | 0.0029 | 0.0030 | 0.0036 | 0.0044 | 0.0059 | 0.0076 | 79% |
| Sn–O | 2.130 | 1 | 0.0028 | 0.0030 | 0.0036 | 0.0045 | 0.0060 | 0.0076 | 75% |
| Mg–F | 1.910 | 1 | 0.0033 | 0.0033 | 0.0036 | 0.0043 | 0.0055 | 0.0068 | 73% |
| Mg–F | 1.911 | 1 | 0.0034 | 0.0034 | 0.0037 | 0.0043 | 0.0055 | 0.0069 | 74% |
| Mg–F | 1.913 | 1 | 0.0033 | 0.0034 | 0.0037 | 0.0043 | 0.0055 | 0.0069 | 74% |
| Mg–F | 1.915 | 1 | 0.0033 | 0.0034 | 0.0037 | 0.0043 | 0.0056 | 0.0070 | 74% |
| Mg–F | 1.917 | 1 | 0.0031 | 0.0032 | 0.0035 | 0.0040 | 0.0051 | 0.0064 | 65% |
| Mg–F | 1.926 | 1 | 0.0034 | 0.0034 | 0.0038 | 0.0045 | 0.0058 | 0.0072 | 68% |
| Mg–F | 1.933 | 1 | 0.0032 | 0.0033 | 0.0037 | 0.0043 | 0.0055 | 0.0069 | 64% |
| Mg–F | 1.952 | 1 | 0.0036 | 0.0037 | 0.0041 | 0.0049 | 0.0064 | 0.0080 | 66% |
| Mg–F | 1.953 | 1 | 0.0037 | 0.0038 | 0.0043 | 0.0051 | 0.0068 | 0.0086 | 68% |
| Mg–F | 1.954 | 1 | 0.0034 | 0.0035 | 0.0039 | 0.0046 | 0.0060 | 0.0076 | 64% |
| Mg–F | 1.957 | 1 | 0.0036 | 0.0037 | 0.0042 | 0.0050 | 0.0066 | 0.0083 | 65% |
| Mg–F | 1.959 | 1 | 0.0037 | 0.0038 | 0.0043 | 0.0052 | 0.0068 | 0.0086 | 66% |
| Mg–F | 1.960 | 1 | 0.0038 | 0.0039 | 0.0044 | 0.0053 | 0.0070 | 0.0089 | 70% |
| Mg–F | 1.965 | 1 | 0.0036 | 0.0037 | 0.0042 | 0.0051 | 0.0067 | 0.0084 | 64% |
| Mg–F | 1.966 | 1 | 0.0035 | 0.0036 | 0.0041 | 0.0049 | 0.0065 | 0.0082 | 63% |
| Mg–F | 1.967 | 1 | 0.0036 | 0.0037 | 0.0043 | 0.0052 | 0.0068 | 0.0087 | 68% |
| Mg–F | 1.973 | 1 | 0.0038 | 0.0039 | 0.0045 | 0.0054 | 0.0071 | 0.0091 | 62% |
| Mg–F | 1.976 | 1 | 0.0038 | 0.0040 | 0.0045 | 0.0055 | 0.0073 | 0.0092 | 65% |
| Mg–F | 1.980 | 1 | 0.0039 | 0.0040 | 0.0047 | 0.0057 | 0.0076 | 0.0096 | 63% |
| Mg–F | 1.980 | 1 | 0.0040 | 0.0041 | 0.0048 | 0.0058 | 0.0078 | 0.0099 | 68% |
| Mg–F | 1.982 | 1 | 0.0040 | 0.0041 | 0.0047 | 0.0057 | 0.0076 | 0.0096 | 66% |
| Mg–F | 1.982 | 1 | 0.0041 | 0.0042 | 0.0048 | 0.0059 | 0.0079 | 0.0101 | 65% |
| Mg–F | 1.983 | 1 | 0.0038 | 0.0039 | 0.0045 | 0.0055 | 0.0073 | 0.0092 | 61% |
| Mg–F | 1.985 | 1 | 0.0040 | 0.0041 | 0.0047 | 0.0058 | 0.0078 | 0.0099 | 61% |
| Mg–F | 1.989 | 1 | 0.0041 | 0.0041 | 0.0048 | 0.0058 | 0.0078 | 0.0099 | 59% |
| Mg–F | 1.991 | 1 | 0.0039 | 0.0040 | 0.0046 | 0.0056 | 0.0075 | 0.0095 | 59% |
| Mg–F | 1.993 | 1 | 0.0041 | 0.0042 | 0.0048 | 0.0059 | 0.0079 | 0.0101 | 60% |
| Mg–F | 1.993 | 1 | 0.0041 | 0.0042 | 0.0048 | 0.0059 | 0.0079 | 0.0101 | 63% |
| Mg–F | 1.994 | 1 | 0.0041 | 0.0042 | 0.0048 | 0.0059 | 0.0079 | 0.0101 | 60% |
| Mg–F | 2.000 | 1 | 0.0041 | 0.0042 | 0.0050 | 0.0062 | 0.0083 | 0.0106 | 61% |
| Mg–F | 2.001 | 1 | 0.0042 | 0.0043 | 0.0050 | 0.0062 | 0.0083 | 0.0106 | 62% |
| Mg–F | 2.002 | 1 | 0.0040 | 0.0042 | 0.0048 | 0.0059 | 0.0079 | 0.0101 | 61% |
| Mg–F | 2.004 | 1 | 0.0042 | 0.0043 | 0.0050 | 0.0062 | 0.0084 | 0.0107 | 57% |
| Mg–F | 2.006 | 1 | 0.0040 | 0.0042 | 0.0048 | 0.0060 | 0.0080 | 0.0102 | 57% |
| Mg–F | 2.010 | 1 | 0.0041 | 0.0042 | 0.0050 | 0.0061 | 0.0082 | 0.0105 | 62% |
| Mg–F | 2.015 | 1 | 0.0043 | 0.0045 | 0.0053 | 0.0067 | 0.0090 | 0.0116 | 59% |
| Mg–F | 2.016 | 1 | 0.0041 | 0.0043 | 0.0052 | 0.0064 | 0.0087 | 0.0111 | 60% |
| Mg–F | 2.016 | 1 | 0.0044 | 0.0045 | 0.0053 | 0.0066 | 0.0089 | 0.0114 | 61% |
| Mg–F | 2.016 | 1 | 0.0044 | 0.0046 | 0.0055 | 0.0069 | 0.0094 | 0.0121 | 57% |
| Mg–F | 2.019 | 1 | 0.0040 | 0.0042 | 0.0050 | 0.0062 | 0.0084 | 0.0107 | 59% |
| Mg–F | 2.019 | 1 | 0.0044 | 0.0045 | 0.0054 | 0.0067 | 0.0091 | 0.0117 | 55% |
| Mg–F | 2.019 | 1 | 0.0044 | 0.0045 | 0.0054 | 0.0067 | 0.0091 | 0.0117 | 55% |
| Mg–F | 2.022 | 1 | 0.0043 | 0.0044 | 0.0053 | 0.0066 | 0.0089 | 0.0114 | 58% |
| Mg–F | 2.029 | 1 | 0.0045 | 0.0047 | 0.0057 | 0.0072 | 0.0098 | 0.0126 | 58% |
| Mg–F | 2.031 | 1 | 0.0045 | 0.0046 | 0.0055 | 0.0069 | 0.0094 | 0.0120 | 57% |
| Mg–F | 2.031 | 1 | 0.0046 | 0.0048 | 0.0058 | 0.0074 | 0.0101 | 0.0130 | 55% |
| Mg–F | 2.033 | 1 | 0.0044 | 0.0046 | 0.0055 | 0.0070 | 0.0095 | 0.0122 | 59% |
| Mg–F | 2.036 | 1 | 0.0047 | 0.0049 | 0.0059 | 0.0075 | 0.0103 | 0.0132 | 55% |
| Mg–F | 2.041 | 1 | 0.0046 | 0.0048 | 0.0059 | 0.0075 | 0.0103 | 0.0133 | 52% |
| Mg–F | 2.045 | 1 | 0.0048 | 0.0050 | 0.0061 | 0.0078 | 0.0107 | 0.0138 | 55% |
| Mg–F | 2.055 | 1 | 0.0050 | 0.0052 | 0.0065 | 0.0084 | 0.0116 | 0.0150 | 51% |
| Mg–F | 2.065 | 1 | 0.0050 | 0.0052 | 0.0064 | 0.0083 | 0.0114 | 0.0147 | 51% |
| Mg–F | 2.070 | 1 | 0.0047 | 0.0051 | 0.0064 | 0.0082 | 0.0113 | 0.0146 | 49% |
| Mg–F | 2.071 | 1 | 0.0052 | 0.0055 | 0.0069 | 0.0090 | 0.0125 | 0.0162 | 46% |
| Mg–F | 2.085 | 1 | 0.0051 | 0.0054 | 0.0068 | 0.0088 | 0.0122 | 0.0158 | 46% |
| Mg–F | 2.130 | 1 | 0.0058 | 0.0062 | 0.0083 | 0.0110 | 0.0155 | 0.0201 | 37% |
| Sn–F | 2.008 | 1 | 0.0023 | 0.0023 | 0.0026 | 0.0030 | 0.0040 | 0.0050 | 91% |
| Sn–F | 2.070 | 1 | 0.0025 | 0.0026 | 0.0030 | 0.0036 | 0.0048 | 0.0061 | 83% |
| Sn–F | 2.078 | 1 | 0.0025 | 0.0026 | 0.0030 | 0.0037 | 0.0049 | 0.0062 | 85% |
| Sn–F | 2.083 | 1 | 0.0026 | 0.0027 | 0.0031 | 0.0038 | 0.0051 | 0.0065 | 84% |
| Sn–F | 2.084 | 1 | 0.0026 | 0.0028 | 0.0032 | 0.0040 | 0.0054 | 0.0069 | 83% |
| Sn–F | 2.086 | 1 | 0.0026 | 0.0027 | 0.0031 | 0.0039 | 0.0052 | 0.0066 | 85% |
| Sn–F | 2.091 | 1 | 0.0029 | 0.0029 | 0.0035 | 0.0043 | 0.0058 | 0.0075 | 84% |
| Sn–F | 2.121 | 1 | 0.0027 | 0.0029 | 0.0035 | 0.0044 | 0.0060 | 0.0077 | 77% |
| Sn–F | 2.125 | 1 | 0.0028 | 0.0029 | 0.0036 | 0.0046 | 0.0062 | 0.0080 | 79% |
| Sn–F | 2.149 | 1 | 0.0029 | 0.0032 | 0.0040 | 0.0051 | 0.0071 | 0.0091 | 75% |
| Sn–F | 2.152 | 1 | 0.0031 | 0.0033 | 0.0042 | 0.0054 | 0.0075 | 0.0097 | 78% |
| Sn–F | 2.183 | 1 | 0.0033 | 0.0037 | 0.0048 | 0.0064 | 0.0089 | 0.0116 | 79% |
| Sn–F | 2.185 | 1 | 0.0034 | 0.0040 | 0.0055 | 0.0074 | 0.0104 | 0.0136 | 67% |
| Sn–F | 2.216 | 1 | 0.0037 | 0.0042 | 0.0057 | 0.0077 | 0.0108 | 0.0141 | 69% |

Where a shell is narrow, a measurement sees its thermal σ² and the static variance of its lengths added together. By kind, and split at any gap of over 0.2 Å, these are:

| Pair | Contacts in the primitive cell | Mean length (Å) | Static variance (Å²) | Thermal σ² at 20 K (Å²) | At 300 K | Range of lengths (Å) | Range of σ² at 300 K |
| --- | --- | --- | --- | --- | --- | --- | --- |
| Mg–O | 3 | 2.042 | 0.0000 | 0.0040 | 0.0056 | 2.036 to 2.048 | 0.0054 to 0.0057 |
| Sn–O | 10 | 2.086 | 0.0010 | 0.0025 | 0.0036 | 2.020 to 2.130 | 0.0026 to 0.0045 |
| Mg–F | 56 | 1.995 | 0.0021 | 0.0041 | 0.0061 | 1.910 to 2.130 | 0.0040 to 0.0110 |
| Sn–F | 14 | 2.116 | 0.0029 | 0.0029 | 0.0048 | 2.008 to 2.216 | 0.0030 to 0.0077 |

### Pair distribution

Every pair within 13.5 Å adds a Gaussian of variance σ² at its distance. With ρᵢⱼ(r) the pairs of two elements per Å and per atom, each counted from both of its atoms, ρ the atoms per Å³ and w an element's weight, G(r) = Σ wᵢ·wⱼ·ρᵢⱼ(r)/(⟨w⟩²·r) − 4πr·ρ. Here ρ = 1/13.901. For X-rays w is taken as the atomic number, and for neutrons it is the natural element's scattering length in pymatgen's table. At 300 K, in 1/Å²:

| r (Å) | X-rays | neutrons |
| --- | --- | --- |
| 1.20 | −1.08 | −1.08 |
| 1.30 | −1.18 | −1.18 |
| 1.40 | −1.27 | −1.27 |
| 1.50 | −1.36 | −1.36 |
| 1.60 | −1.45 | −1.45 |
| 1.70 | −1.53 | −1.53 |
| 1.80 | −1.45 | −1.22 |
| 1.90 | −0.25 | 1.42 |
| 2.00 | 2.18 | 4.28 |
| 2.10 | 2.96 | 2.94 |
| 2.20 | −0.26 | −0.58 |
| 2.30 | −1.69 | −1.78 |
| 2.40 | −1.87 | −1.71 |
| 2.50 | −1.69 | −1.04 |
| 2.60 | −1.48 | −0.33 |
| 2.70 | −1.15 | 0.69 |
| 2.80 | −0.85 | 1.55 |
| 2.90 | −0.82 | 1.48 |
| 3.00 | −0.89 | 0.91 |
| 3.10 | −1.03 | 0.28 |
| 3.20 | −1.39 | −0.62 |
| 3.30 | −1.32 | −1.16 |
| 3.40 | 0.16 | −0.95 |
| 3.50 | 2.65 | −0.35 |
| 3.60 | 3.89 | 0.03 |
| 3.70 | 3.94 | 0.31 |
| 3.80 | 3.05 | 0.70 |
| 3.90 | 2.01 | 0.87 |
| 4.00 | 1.02 | 0.35 |
| 4.10 | −0.02 | −0.62 |
| 4.20 | −0.55 | −1.17 |
| 4.30 | −0.50 | −1.17 |
| 4.40 | −0.26 | −0.98 |
| 4.50 | −0.13 | −0.52 |
| 4.60 | −0.07 | 0.30 |
| 4.70 | 0.15 | 1.00 |
| 4.80 | 0.39 | 1.21 |
| 4.90 | 0.24 | 1.02 |
| 5.00 | −0.43 | 0.64 |
| 5.10 | −1.13 | 0.28 |
| 5.20 | −1.25 | 0.02 |
| 5.30 | −0.60 | 0.16 |
| 5.40 | 0.15 | 0.53 |
| 5.50 | 0.05 | 0.38 |
| 5.60 | −0.69 | −0.15 |
| 5.70 | −1.13 | −0.42 |
| 5.80 | −1.09 | −0.44 |
| 5.90 | −0.99 | −0.55 |
| 6.00 | −0.94 | −0.75 |
| 6.10 | −0.67 | −0.76 |
| 6.20 | −0.11 | −0.54 |
| 6.30 | 0.50 | −0.36 |
| 6.40 | 0.96 | −0.25 |
| 6.50 | 1.08 | −0.13 |
| 6.60 | 0.82 | −0.21 |
| 6.70 | 0.40 | −0.47 |
| 6.80 | −0.01 | −0.56 |
| 6.90 | −0.33 | −0.36 |
| 7.00 | −0.37 | 0.06 |
| 7.10 | 0.06 | 0.63 |
| 7.20 | 0.67 | 1.16 |
| 7.30 | 1.08 | 1.51 |
| 7.40 | 1.18 | 1.60 |
| 7.50 | 0.97 | 1.39 |
| 7.60 | 0.68 | 0.92 |
| 7.70 | 0.43 | 0.31 |
| 7.80 | 0.14 | −0.30 |
| 7.90 | −0.05 | −0.72 |
| 8.00 | 0.01 | −0.83 |

### Kinetic energies and isotopes

An atom's kinetic energy K is half of its share of every mode's energy, and its mean force constant is its mass times its mean square angular frequency. K exceeds the classical 3kT/2 by an amount that, when hot, goes as the force constant over the mass, so among one element's sites the stiffest draws the heavy isotopes most. Modes too soft to count elsewhere are given their classical energy here. For a nominal isotope one unit heavier than the element's mean mass m, whether or not it has one, ln β = (K/kT − 3/2)/(m + 1), to first order in the mass. For the first site below at 300 K that is (52.376/25.852 − 1.5)/(16.00 + 1) = 30.94×10⁻³. Between two phases at equilibrium the difference of their 1000 ln β is the vibrational part of the fractionation, per thousand. In the heaviest elements the nucleus's size matters more.

| Element | Atoms | Nearest neighbour (Å) | K at 20 K (meV) | K at 300 K | K at 600 K | Force constant (N/m) | 1000 ln β at 300 K | At 600 K |
| --- | --- | --- | --- | --- | --- | --- | --- | --- |
| O | 1 | 2.072 | 38.585 | 52.376 | 84.854 | 190 | 30.94 | 8.30 |
| O | 1 | 2.082 | 35.907 | 50.715 | 83.913 | 165 | 27.16 | 7.23 |
| O | 1 | 2.051 | 39.431 | 52.956 | 85.188 | 199 | 32.26 | 8.68 |
| O | 1 | 2.020 | 42.977 | 54.659 | 86.133 | 224 | 36.14 | 9.76 |
| F | 1 | 2.091 | 23.687 | 44.266 | 80.392 | 86 | 10.62 | 2.74 |
| F | 1 | 1.994 | 28.103 | 46.103 | 81.368 | 116 | 14.17 | 3.69 |
| F | 1 | 1.952 | 28.275 | 46.238 | 81.449 | 119 | 14.43 | 3.77 |
| F | 1 | 1.957 | 29.017 | 46.781 | 81.749 | 128 | 15.48 | 4.06 |
| F | 1 | 1.917 | 31.494 | 48.375 | 82.646 | 157 | 18.56 | 4.92 |
| F | 1 | 1.965 | 29.806 | 47.265 | 82.018 | 137 | 16.42 | 4.31 |
| F | 1 | 1.933 | 29.472 | 47.187 | 81.992 | 136 | 16.27 | 4.29 |
| F | 1 | 1.982 | 28.808 | 46.548 | 81.612 | 124 | 15.03 | 3.92 |
| F | 1 | 1.983 | 28.733 | 46.506 | 81.592 | 123 | 14.95 | 3.90 |
| F | 1 | 1.953 | 24.420 | 44.763 | 80.674 | 95 | 11.58 | 3.02 |
| F | 1 | 1.926 | 25.139 | 45.302 | 80.977 | 105 | 12.62 | 3.31 |
| F | 1 | 1.980 | 24.109 | 44.529 | 80.542 | 91 | 11.12 | 2.89 |
| F | 1 | 1.911 | 23.925 | 44.787 | 80.698 | 96 | 11.62 | 3.04 |
| F | 1 | 1.980 | 25.162 | 45.271 | 80.953 | 104 | 12.56 | 3.29 |
| F | 1 | 1.913 | 29.483 | 47.148 | 81.960 | 135 | 16.19 | 4.26 |
| F | 1 | 1.976 | 27.675 | 45.960 | 81.294 | 114 | 13.89 | 3.62 |
| F | 1 | 1.989 | 28.292 | 46.032 | 81.324 | 115 | 14.03 | 3.64 |
| F | 1 | 2.001 | 29.054 | 46.451 | 81.547 | 122 | 14.84 | 3.86 |
| F | 1 | 1.973 | 26.651 | 45.460 | 81.029 | 106 | 12.92 | 3.36 |
| F | 1 | 1.985 | 27.680 | 45.952 | 81.292 | 114 | 13.88 | 3.61 |
| F | 1 | 2.008 | 22.058 | 44.477 | 80.548 | 92 | 11.02 | 2.89 |
| F | 1 | 1.915 | 25.689 | 45.335 | 80.982 | 105 | 12.68 | 3.31 |
| F | 1 | 2.019 | 28.554 | 46.172 | 81.396 | 117 | 14.30 | 3.71 |
| F | 1 | 2.016 | 23.899 | 44.607 | 80.591 | 93 | 11.27 | 2.93 |
| F | 1 | 1.910 | 23.972 | 45.126 | 80.899 | 103 | 12.28 | 3.23 |
| F | 1 | 1.982 | 24.904 | 45.045 | 80.825 | 100 | 12.12 | 3.16 |
| F | 1 | 1.959 | 24.548 | 45.136 | 80.888 | 102 | 12.30 | 3.22 |
| F | 1 | 1.960 | 24.847 | 45.216 | 80.926 | 103 | 12.45 | 3.26 |
| Mg | 1 | 1.973 | 31.526 | 47.922 | 82.354 | 188 | 13.98 | 3.67 |
| Mg | 1 | 1.989 | 31.560 | 47.839 | 82.305 | 186 | 13.85 | 3.63 |
| Mg | 1 | 1.993 | 31.654 | 47.945 | 82.366 | 189 | 14.01 | 3.68 |
| Mg | 1 | 1.952 | 31.551 | 47.961 | 82.377 | 189 | 14.04 | 3.68 |
| Mg | 1 | 1.957 | 30.631 | 47.603 | 82.194 | 182 | 13.49 | 3.54 |
| Mg | 1 | 1.917 | 31.303 | 47.991 | 82.421 | 191 | 14.08 | 3.72 |
| Mg | 1 | 1.953 | 32.025 | 48.002 | 82.385 | 189 | 14.10 | 3.69 |
| Mg | 1 | 1.926 | 32.738 | 48.492 | 82.662 | 200 | 14.85 | 3.90 |
| Mg | 1 | 1.910 | 32.902 | 48.904 | 82.913 | 211 | 15.48 | 4.09 |
| Mg | 1 | 1.911 | 32.321 | 48.277 | 82.545 | 196 | 14.52 | 3.81 |
| Sn | 1 | 2.008 | 12.753 | 41.033 | 78.729 | 224 | 0.73 | 0.19 |
| Sn | 1 | 2.083 | 11.913 | 40.579 | 78.482 | 176 | 0.58 | 0.15 |
| Sn | 1 | 2.078 | 12.254 | 40.790 | 78.596 | 198 | 0.65 | 0.17 |
| Sn | 1 | 2.020 | 13.057 | 41.134 | 78.786 | 235 | 0.76 | 0.20 |
| Sn | 1 | 2.072 | 11.917 | 40.624 | 78.507 | 181 | 0.60 | 0.15 |
| Sn | 1 | 2.095 | 11.580 | 40.432 | 78.404 | 161 | 0.53 | 0.14 |
| Sn | 1 | 2.090 | 12.538 | 40.684 | 78.536 | 186 | 0.62 | 0.16 |
| Sn | 1 | 2.082 | 12.857 | 40.816 | 78.607 | 200 | 0.66 | 0.17 |

## Limits

As a test, six supercells were drawn from the harmonic phonons' own distribution of displacements, with zero-point motion. This is the rms force that the harmonic constants miss in them, as a share of the whole, at the first of 100, 300 and 600 K where it passes 40%. The test's supercell is smaller than the phonons', and has harmonic constants of its own. A large share need not shift an element's mean frequency much.

| T (K) | All atoms of ordering F1-4 | O | F | Mg | Sn |
| --- | --- | --- | --- | --- | --- |
| 600 | 40% | 31% | 42% | 43% | 36% |

The motion is harmonic, so the peaks are symmetric. These values have no error bar of their own. In ordering F1-4 40% of the rms force at 600 K isn't harmonic, so its values at that temperature and above are rough. No separate long-range electric term is added to the phonons, so the splitting of longitudinal from transverse optical modes is missing at Γ and rough near it.
